# Absorption with the atoms in motion: Na2Li2TiSiF12, polymorph S40

The nominal charges in Na2Li2TiSiF12 are Na +1, Li +1, Ti +4, Si +4 and F -1.

## Absorption with the atoms in motion, of Na2Li2TiSiF12 in polymorph S40

Structure: S40 (Pc), 36 atoms

Displacing a supercell's atoms lets light drive transitions that the static crystal forbids, by momentum or by symmetry, and it shifts and smears the allowed ones. So the independent-particle spectrum of the main supercell of 144 atoms, from the calculation of the gap against temperature, is compared at rest and as displaced for 300 K. Each is VASP's, in r²SCAN+rVV10 at the held density, on a 3×3×2 mesh of 9 distinct wave vectors, with Gaussians of 0.1 eV. It is used up to 9.28 eV, within which the empty bands cover every transition. The density comes from one wave vector and the mesh need not have the crystal's symmetry, so directions that should be alike can differ a little.

### At rest

The least gap on the mesh is 5.2783 eV. VASP printed these diagonal components:

```
  frequency dependent IMAGINARY DIELECTRIC FUNCTION (independent particle, no local field effects) density-density
     E(ev)      X         Y         Z
    4.000000    0.000000    0.000000    0.000000
    4.100000    0.000000    0.000000    0.000000
    4.200000    0.000000    0.000000    0.000000
    4.300000    0.000000    0.000000    0.000000
    4.400000    0.000000    0.000000    0.000000
    4.500000    0.000000    0.000000    0.000000
    4.600000    0.000000    0.000000    0.000000
    4.700000    0.000000    0.000000    0.000000
    4.800000    0.000000    0.000000    0.000000
    4.900000    0.000000    0.000000    0.000000
    5.000000    0.000000    0.000001    0.000000
    5.100000    0.000054    0.000245    0.000044
    5.200000    0.002400    0.009481    0.002254
    5.300000    0.026034    0.078540    0.025780
    5.400000    0.093851    0.181266    0.084542
    5.500000    0.193808    0.268898    0.206984
    5.600000    0.428928    0.503502    0.718284
    5.700000    0.955941    0.857436    1.836337
    5.800000    1.558977    1.105181    2.820484
    5.900000    1.731158    1.072442    2.458450
    6.000000    1.733827    1.164596    1.908412
    6.100000    1.785851    1.336202    1.972633
    6.200000    1.692144    1.634658    1.820439
    6.300000    1.916475    1.916078    1.730287
    6.400000    1.965159    2.119223    1.611945
    6.500000    1.767035    2.211582    1.375912
    6.600000    1.342017    1.790221    1.095169
    6.700000    1.010655    1.299035    0.778370
    6.800000    0.689784    0.825900    0.590852
    6.900000    0.381972    0.447824    0.365536
    7.000000    0.385404    0.516967    0.270534
    7.100000    0.541673    0.781067    0.384465
    7.200000    0.534703    0.686676    0.451163
    7.300000    0.493975    0.522220    0.397216
    7.400000    0.395690    0.425996    0.276659
    7.500000    0.327031    0.321136    0.212710
    7.600000    0.278058    0.264105    0.174632
    7.700000    0.224905    0.229758    0.149290
    7.800000    0.184995    0.200840    0.125128
    7.900000    0.190285    0.198951    0.123522
    8.000000    0.209615    0.177018    0.140401
    8.100000    0.288196    0.231434    0.224382
    8.200000    0.503063    0.380136    0.358371
    8.300000    0.786050    0.683852    0.544679
    8.400000    0.937132    1.160517    0.832041
    8.500000    0.958676    1.352644    0.957787
    8.600000    1.061273    1.628738    0.953621
    8.700000    1.140826    1.890666    1.329313
    8.800000    1.285731    1.974363    1.754352
    8.900000    1.521780    1.581240    1.867308
    9.000000    1.705462    1.341584    1.613103
    9.100000    1.921166    1.297776    1.375987
    9.200000    1.840833    1.222747    1.130329
```

### At 300 K, pattern 1, forward

The least gap on the mesh is 4.4978 eV. VASP printed these diagonal components:

```
  frequency dependent IMAGINARY DIELECTRIC FUNCTION (independent particle, no local field effects) density-density
     E(ev)      X         Y         Z
    4.000000    0.000000    0.000000    0.000000
    4.100000    0.000000    0.000000    0.000000
    4.200000    0.000000    0.000000    0.000000
    4.300000    0.000003    0.000006    0.000011
    4.400000    0.000102    0.000191    0.000446
    4.500000    0.001033    0.001763    0.004909
    4.600000    0.004474    0.009381    0.018041
    4.700000    0.013126    0.029927    0.034262
    4.800000    0.027092    0.058545    0.065958
    4.900000    0.053112    0.080272    0.151729
    5.000000    0.098987    0.137893    0.297174
    5.100000    0.202494    0.291991    0.487506
    5.200000    0.396884    0.480748    0.636791
    5.300000    0.611827    0.512904    0.665494
    5.400000    0.750296    0.475548    0.629281
    5.500000    0.887034    0.532970    0.804452
    5.600000    0.936234    0.661333    1.064478
    5.700000    0.950195    0.826771    1.421932
    5.800000    1.001807    1.018393    1.643425
    5.900000    1.044100    1.090382    1.609465
    6.000000    1.140162    1.140537    1.536320
    6.100000    1.263560    1.173607    1.555712
    6.200000    1.289942    1.147621    1.439417
    6.300000    1.242471    1.139320    1.209547
    6.400000    1.215685    1.180193    1.176821
    6.500000    1.129931    1.202070    1.191717
    6.600000    1.042710    1.231144    1.079178
    6.700000    1.000355    1.163645    0.888919
    6.800000    0.911779    1.016619    0.689532
    6.900000    0.731911    0.882665    0.512012
    7.000000    0.598530    0.779509    0.409960
    7.100000    0.543974    0.684959    0.365635
    7.200000    0.488976    0.631330    0.343171
    7.300000    0.480823    0.598278    0.354718
    7.400000    0.555778    0.588613    0.364393
    7.500000    0.598974    0.624142    0.351680
    7.600000    0.621643    0.655585    0.384995
    7.700000    0.582296    0.651786    0.475725
    7.800000    0.582435    0.640698    0.545435
    7.900000    0.591166    0.613221    0.542302
    8.000000    0.634022    0.671408    0.623876
    8.100000    0.782760    0.833333    0.798663
    8.200000    0.925054    1.018778    0.821908
    8.300000    1.027575    1.180980    0.957791
    8.400000    1.151163    1.293477    1.216209
    8.500000    1.269895    1.320265    1.362828
    8.600000    1.294540    1.342264    1.243743
    8.700000    1.276946    1.373215    1.154623
    8.800000    1.324217    1.388856    1.227403
    8.900000    1.386482    1.374576    1.397044
    9.000000    1.337267    1.337128    1.384129
    9.100000    1.311756    1.349322    1.290310
    9.200000    1.307760    1.309272    1.275458
```

### At 300 K, pattern 1, reversed

The least gap on the mesh is 4.2403 eV. VASP printed these diagonal components:

```
  frequency dependent IMAGINARY DIELECTRIC FUNCTION (independent particle, no local field effects) density-density
     E(ev)      X         Y         Z
    4.000000    0.000000    0.000004    0.000000
    4.100000    0.000018    0.000198    0.000007
    4.200000    0.000197    0.001705    0.000092
    4.300000    0.000631    0.002870    0.000278
    4.400000    0.001043    0.002332    0.000570
    4.500000    0.001702    0.004700    0.002103
    4.600000    0.006045    0.015874    0.009467
    4.700000    0.015087    0.038533    0.019282
    4.800000    0.021394    0.072399    0.025808
    4.900000    0.043638    0.115440    0.047024
    5.000000    0.103890    0.230189    0.099845
    5.100000    0.121066    0.254726    0.129431
    5.200000    0.190566    0.247650    0.226105
    5.300000    0.428147    0.328805    0.427423
    5.400000    0.653905    0.483375    0.638297
    5.500000    0.913770    0.647567    0.894666
    5.600000    1.056658    0.725114    1.157933
    5.700000    1.090837    0.757059    1.352357
    5.800000    1.224253    0.793017    1.516503
    5.900000    1.115637    0.949139    1.662984
    6.000000    1.051079    1.167794    1.601159
    6.100000    1.231782    1.396273    1.468792
    6.200000    1.468303    1.538861    1.405580
    6.300000    1.535429    1.589442    1.284172
    6.400000    1.427014    1.562248    1.201500
    6.500000    1.255216    1.461015    1.144321
    6.600000    1.109267    1.260222    1.077046
    6.700000    0.935432    1.052220    0.960510
    6.800000    0.842129    0.878613    0.836441
    6.900000    0.783534    0.769284    0.719189
    7.000000    0.661096    0.666748    0.624443
    7.100000    0.572558    0.597258    0.550202
    7.200000    0.533426    0.562112    0.467089
    7.300000    0.492144    0.548305    0.426291
    7.400000    0.458258    0.568389    0.386344
    7.500000    0.419384    0.501708    0.377343
    7.600000    0.436779    0.525702    0.380565
    7.700000    0.508679    0.597794    0.358210
    7.800000    0.618497    0.588087    0.331983
    7.900000    0.692793    0.629784    0.369912
    8.000000    0.722337    0.628899    0.399357
    8.100000    0.796497    0.728585    0.431681
    8.200000    0.937823    0.904191    0.532053
    8.300000    1.202160    1.127661    0.699733
    8.400000    1.245990    1.195957    0.948616
    8.500000    1.156871    1.147664    0.955003
    8.600000    1.097540    1.258834    0.944703
    8.700000    1.128619    1.397407    1.084600
    8.800000    1.203401    1.417851    1.211129
    8.900000    1.263413    1.409281    1.273147
    9.000000    1.303420    1.334695    1.275302
    9.100000    1.333694    1.260409    1.322093
    9.200000    1.325900    1.292268    1.371632
```

### At 300 K, pattern 2, forward

The least gap on the mesh is 4.3719 eV. VASP printed these diagonal components:

```
  frequency dependent IMAGINARY DIELECTRIC FUNCTION (independent particle, no local field effects) density-density
     E(ev)      X         Y         Z
    4.000000    0.000000    0.000000    0.000000
    4.100000    0.000000    0.000000    0.000000
    4.200000    0.000001    0.000001    0.000001
    4.300000    0.000023    0.000077    0.000029
    4.400000    0.000340    0.001268    0.000405
    4.500000    0.001324    0.004206    0.001457
    4.600000    0.003438    0.006697    0.003141
    4.700000    0.011368    0.028244    0.013762
    4.800000    0.027514    0.072828    0.034209
    4.900000    0.054384    0.088030    0.048192
    5.000000    0.124865    0.129353    0.090430
    5.100000    0.198518    0.309014    0.189125
    5.200000    0.243103    0.459846    0.288595
    5.300000    0.320561    0.445292    0.419677
    5.400000    0.445402    0.523718    0.583155
    5.500000    0.612626    0.562896    0.837856
    5.600000    0.805666    0.536741    1.108505
    5.700000    0.899884    0.626199    1.304943
    5.800000    0.929262    0.781135    1.325205
    5.900000    0.894617    0.924330    1.304145
    6.000000    0.987233    1.105618    1.339684
    6.100000    1.212937    1.402941    1.356150
    6.200000    1.476268    1.487973    1.409652
    6.300000    1.461341    1.381187    1.396690
    6.400000    1.367171    1.342253    1.277012
    6.500000    1.351320    1.266040    1.153554
    6.600000    1.287129    1.221811    1.101390
    6.700000    1.230719    1.115701    0.990001
    6.800000    1.101420    0.953075    0.831166
    6.900000    0.899191    0.867846    0.709694
    7.000000    0.708582    0.803581    0.652082
    7.100000    0.586131    0.670794    0.622304
    7.200000    0.522143    0.577339    0.596186
    7.300000    0.501331    0.531542    0.564776
    7.400000    0.513993    0.526553    0.519383
    7.500000    0.510994    0.508513    0.442866
    7.600000    0.465772    0.489926    0.381412
    7.700000    0.416559    0.491687    0.349290
    7.800000    0.478982    0.630413    0.367461
    7.900000    0.552639    0.915268    0.399774
    8.000000    0.567763    1.093158    0.431478
    8.100000    0.604086    1.077044    0.555162
    8.200000    0.753814    1.023325    0.732621
    8.300000    0.922367    1.124982    0.754993
    8.400000    1.049764    1.269530    0.820204
    8.500000    1.184891    1.240506    0.911986
    8.600000    1.197984    1.030563    1.007333
    8.700000    1.216998    0.941609    1.239026
    8.800000    1.323494    1.077189    1.338391
    8.900000    1.372500    1.276943    1.243239
    9.000000    1.392598    1.277421    1.192992
    9.100000    1.327226    1.207883    1.151643
    9.200000    1.290797    1.261669    1.192711
```

### At 300 K, pattern 2, reversed

The least gap on the mesh is 4.2742 eV. VASP printed these diagonal components:

```
  frequency dependent IMAGINARY DIELECTRIC FUNCTION (independent particle, no local field effects) density-density
     E(ev)      X         Y         Z
    4.000000    0.000000    0.000000    0.000000
    4.100000    0.000011    0.000014    0.000004
    4.200000    0.000184    0.000234    0.000069
    4.300000    0.000718    0.000784    0.000371
    4.400000    0.001875    0.002501    0.001330
    4.500000    0.007299    0.010233    0.005139
    4.600000    0.020017    0.026849    0.019954
    4.700000    0.033231    0.052736    0.080432
    4.800000    0.056482    0.085956    0.202315
    4.900000    0.106892    0.133781    0.348243
    5.000000    0.197006    0.201698    0.424298
    5.100000    0.299973    0.245461    0.388686
    5.200000    0.435270    0.332104    0.533495
    5.300000    0.599207    0.477389    0.826354
    5.400000    0.706716    0.574274    0.949144
    5.500000    0.762156    0.638494    1.196381
    5.600000    1.016293    0.852672    1.406564
    5.700000    1.240454    1.038289    1.487197
    5.800000    1.204494    1.009844    1.410438
    5.900000    1.225922    0.981333    1.363370
    6.000000    1.442241    1.100263    1.580132
    6.100000    1.450791    1.246046    1.802939
    6.200000    1.328774    1.216356    1.724600
    6.300000    1.220725    1.177377    1.435796
    6.400000    1.116179    1.187999    1.057821
    6.500000    0.970779    1.124642    0.791150
    6.600000    0.920727    1.069686    0.621330
    6.700000    0.841543    1.065723    0.507071
    6.800000    0.694189    0.996642    0.439977
    6.900000    0.596956    0.886547    0.406059
    7.000000    0.585423    0.830700    0.377708
    7.100000    0.624921    0.800724    0.379891
    7.200000    0.564525    0.753710    0.400401
    7.300000    0.491183    0.681195    0.429724
    7.400000    0.415618    0.572593    0.376731
    7.500000    0.394019    0.524735    0.385142
    7.600000    0.414627    0.535908    0.417976
    7.700000    0.452081    0.595307    0.436807
    7.800000    0.512818    0.591945    0.592381
    7.900000    0.634092    0.631027    0.714358
    8.000000    0.847917    0.800502    0.804118
    8.100000    1.039723    0.979114    0.899830
    8.200000    1.243026    1.163725    1.080328
    8.300000    1.311471    1.313456    1.169447
    8.400000    1.331907    1.348645    1.104611
    8.500000    1.432878    1.302264    1.140244
    8.600000    1.601116    1.232647    1.319729
    8.700000    1.592260    1.139106    1.485619
    8.800000    1.373374    1.230272    1.568513
    8.900000    1.200622    1.399848    1.589583
    9.000000    1.163031    1.336064    1.402478
    9.100000    1.300246    1.320145    1.271682
    9.200000    1.274564    1.284951    1.234985
```

### The onset and the weight

VASP's data file has the same curves more finely. Averaged over the three directions, over steps of 0.02 eV, and over each pair of arrangements, they are:

```
E (eV), at rest, pattern 1, pattern 2
4.12 0.0000 0.0001 0.0000
4.14 0.0000 0.0001 0.0000
4.16 0.0000 0.0002 0.0000
4.18 0.0000 0.0003 0.0001
4.20 0.0000 0.0003 0.0001
4.22 0.0000 0.0004 0.0001
4.24 0.0000 0.0005 0.0002
4.26 0.0000 0.0006 0.0002
4.28 0.0000 0.0006 0.0003
4.30 0.0000 0.0006 0.0003
4.32 0.0000 0.0006 0.0004
4.34 0.0000 0.0007 0.0005
4.36 0.0000 0.0007 0.0007
4.38 0.0000 0.0007 0.0010
4.40 0.0000 0.0008 0.0013
4.42 0.0000 0.0009 0.0017
4.44 0.0000 0.0011 0.0023
4.46 0.0000 0.0015 0.0030
4.48 0.0000 0.0020 0.0039
4.50 0.0000 0.0027 0.0050
4.52 0.0000 0.0037 0.0062
4.54 0.0000 0.0050 0.0076
4.56 0.0000 0.0066 0.0092
4.58 0.0000 0.0084 0.0111
4.60 0.0000 0.0106 0.0134
4.62 0.0000 0.0130 0.0162
4.64 0.0000 0.0156 0.0198
4.66 0.0000 0.0184 0.0244
4.68 0.0000 0.0216 0.0300
4.70 0.0000 0.0251 0.0367
4.72 0.0000 0.0288 0.0444
4.74 0.0000 0.0327 0.0528
4.76 0.0000 0.0367 0.0617
4.78 0.0000 0.0409 0.0708
4.80 0.0000 0.0452 0.0799
4.82 0.0000 0.0500 0.0890
4.84 0.0000 0.0557 0.0984
4.86 0.0000 0.0627 0.1081
4.88 0.0000 0.0713 0.1186
4.90 0.0000 0.0820 0.1300
4.92 0.0000 0.0948 0.1420
4.94 0.0000 0.1096 0.1547
4.96 0.0000 0.1259 0.1677
4.98 0.0000 0.1434 0.1810
5.00 0.0000 0.1613 0.1946
5.02 0.0000 0.1792 0.2086
5.04 0.0000 0.1967 0.2231
5.06 0.0000 0.2138 0.2383
5.08 0.0000 0.2307 0.2545
5.10 0.0001 0.2479 0.2719
5.12 0.0003 0.2664 0.2907
5.14 0.0006 0.2868 0.3111
5.16 0.0013 0.3097 0.3331
5.18 0.0026 0.3354 0.3569
5.20 0.0048 0.3632 0.3821
5.22 0.0084 0.3922 0.4086
5.24 0.0137 0.4210 0.4357
5.26 0.0213 0.4484 0.4628
5.28 0.0312 0.4733 0.4893
5.30 0.0436 0.4956 0.5147
5.32 0.0578 0.5160 0.5389
5.34 0.0733 0.5356 0.5621
5.36 0.0892 0.5561 0.5847
5.38 0.1048 0.5790 0.6073
5.40 0.1199 0.6054 0.6305
5.42 0.1347 0.6356 0.6546
5.44 0.1504 0.6692 0.6801
5.46 0.1689 0.7054 0.7074
5.48 0.1926 0.7428 0.7368
5.50 0.2238 0.7800 0.7686
5.52 0.2647 0.8157 0.8026
5.54 0.3169 0.8491 0.8389
5.56 0.3814 0.8796 0.8767
5.58 0.4593 0.9076 0.9156
5.60 0.5512 0.9336 0.9543
5.62 0.6579 0.9586 0.9916
5.64 0.7796 0.9837 1.0260
5.66 0.9154 1.0099 1.0560
5.68 1.0626 1.0375 1.0806
5.70 1.2166 1.0666 1.0991
5.72 1.3710 1.0964 1.1113
5.74 1.5176 1.1258 1.1176
5.76 1.6474 1.1535 1.1187
5.78 1.7523 1.1783 1.1156
5.80 1.8260 1.1993 1.1100
5.82 1.8656 1.2159 1.1038
5.84 1.8720 1.2281 1.0994
5.86 1.8501 1.2364 1.0988
5.88 1.8075 1.2417 1.1040
5.90 1.7539 1.2452 1.1160
5.92 1.6992 1.2481 1.1350
5.94 1.6520 1.2516 1.1602
5.96 1.6187 1.2565 1.1903
5.98 1.6025 1.2635 1.2239
6.00 1.6031 1.2730 1.2592
6.02 1.6172 1.2850 1.2947
6.04 1.6392 1.2992 1.3289
6.06 1.6632 1.3151 1.3604
6.08 1.6838 1.3319 1.3883
6.10 1.6978 1.3482 1.4116
6.12 1.7045 1.3627 1.4297
6.14 1.7058 1.3740 1.4419
6.16 1.7055 1.3812 1.4477
6.18 1.7078 1.3836 1.4471
6.20 1.7163 1.3814 1.4403
6.22 1.7332 1.3751 1.4279
6.24 1.7584 1.3659 1.4111
6.26 1.7896 1.3551 1.3910
6.28 1.8229 1.3440 1.3688
6.30 1.8539 1.3335 1.3455
6.32 1.8789 1.3241 1.3218
6.34 1.8955 1.3160 1.2979
6.36 1.9034 1.3087 1.2739
6.38 1.9038 1.3016 1.2495
6.40 1.8985 1.2938 1.2247
6.42 1.8888 1.2848 1.1998
6.44 1.8746 1.2739 1.1751
6.46 1.8542 1.2612 1.1515
6.48 1.8250 1.2467 1.1295
6.50 1.7840 1.2306 1.1097
6.52 1.7296 1.2133 1.0922
6.54 1.6620 1.1948 1.0766
6.56 1.5833 1.1754 1.0627
6.58 1.4975 1.1549 1.0497
6.60 1.4093 1.1332 1.0370
6.62 1.3228 1.1098 1.0240
6.64 1.2410 1.0847 1.0100
6.66 1.1654 1.0577 0.9947
6.68 1.0954 1.0293 0.9776
6.70 1.0295 1.0002 0.9583
6.72 0.9654 0.9710 0.9369
6.74 0.9015 0.9425 0.9134
6.76 0.8365 0.9150 0.8883
6.78 0.7699 0.8884 0.8623
6.80 0.7022 0.8625 0.8361
6.82 0.6340 0.8368 0.8108
6.84 0.5669 0.8110 0.7870
6.86 0.5034 0.7850 0.7652
6.88 0.4463 0.7589 0.7455
6.90 0.3993 0.7332 0.7278
6.92 0.3657 0.7082 0.7118
6.94 0.3482 0.6845 0.6970
6.96 0.3475 0.6624 0.6834
6.98 0.3629 0.6421 0.6710
7.00 0.3915 0.6235 0.6598
7.02 0.4291 0.6066 0.6496
7.04 0.4704 0.5913 0.6404
7.06 0.5102 0.5773 0.6317
7.08 0.5439 0.5644 0.6230
7.10 0.5684 0.5525 0.6141
7.12 0.5823 0.5413 0.6048
7.14 0.5861 0.5308 0.5954
7.16 0.5816 0.5211 0.5861
7.18 0.5712 0.5122 0.5772
7.20 0.5574 0.5044 0.5691
7.22 0.5419 0.4978 0.5617
7.24 0.5254 0.4923 0.5548
7.26 0.5084 0.4881 0.5480
7.28 0.4903 0.4852 0.5410
7.30 0.4711 0.4835 0.5332
7.32 0.4506 0.4830 0.5247
7.34 0.4292 0.4835 0.5155
7.36 0.4075 0.4847 0.5059
7.38 0.3863 0.4860 0.4964
7.40 0.3662 0.4869 0.4875
7.42 0.3476 0.4869 0.4798
7.44 0.3305 0.4856 0.4733
7.46 0.3148 0.4834 0.4681
7.48 0.3004 0.4809 0.4641
7.50 0.2870 0.4790 0.4611
7.52 0.2749 0.4787 0.4587
7.54 0.2640 0.4809 0.4568
7.56 0.2546 0.4857 0.4549
7.58 0.2463 0.4926 0.4530
7.60 0.2389 0.5009 0.4510
7.62 0.2319 0.5092 0.4491
7.64 0.2249 0.5166 0.4480
7.66 0.2174 0.5222 0.4485
7.68 0.2095 0.5262 0.4514
7.70 0.2013 0.5291 0.4572
7.72 0.1932 0.5316 0.4662
7.74 0.1855 0.5348 0.4784
7.76 0.1789 0.5392 0.4933
7.78 0.1738 0.5448 0.5104
7.80 0.1704 0.5512 0.5291
7.82 0.1687 0.5576 0.5491
7.84 0.1684 0.5631 0.5704
7.86 0.1690 0.5675 0.5928
7.88 0.1699 0.5707 0.6165
7.90 0.1709 0.5732 0.6412
7.92 0.1715 0.5762 0.6664
7.94 0.1718 0.5807 0.6912
7.96 0.1721 0.5880 0.7149
7.98 0.1731 0.5988 0.7370
8.00 0.1759 0.6136 0.7574
8.02 0.1815 0.6321 0.7765
8.04 0.1910 0.6538 0.7952
8.06 0.2053 0.6778 0.8147
8.08 0.2244 0.7031 0.8358
8.10 0.2482 0.7286 0.8593
8.12 0.2761 0.7537 0.8853
8.14 0.3070 0.7785 0.9132
8.16 0.3404 0.8032 0.9423
8.18 0.3760 0.8290 0.9714
8.20 0.4141 0.8568 0.9993
8.22 0.4556 0.8875 1.0252
8.24 0.5016 0.9212 1.0482
8.26 0.5530 0.9574 1.0681
8.28 0.6099 0.9950 1.0850
8.30 0.6717 1.0326 1.0993
8.32 0.7368 1.0684 1.1117
8.34 0.8026 1.1013 1.1228
8.36 0.8664 1.1304 1.1334
8.38 0.9251 1.1550 1.1437
8.40 0.9759 1.1749 1.1541
8.42 1.0170 1.1897 1.1646
8.44 1.0474 1.1992 1.1749
8.46 1.0677 1.2038 1.1848
8.48 1.0806 1.2043 1.1940
8.50 1.0898 1.2020 1.2021
8.52 1.1001 1.1984 1.2090
8.54 1.1158 1.1951 1.2150
8.56 1.1400 1.1933 1.2205
8.58 1.1734 1.1940 1.2258
8.60 1.2149 1.1971 1.2316
8.62 1.2616 1.2024 1.2380
8.64 1.3103 1.2094 1.2450
8.66 1.3589 1.2175 1.2525
8.68 1.4065 1.2264 1.2606
8.70 1.4536 1.2359 1.2691
8.72 1.5011 1.2461 1.2781
8.74 1.5488 1.2569 1.2875
8.76 1.5953 1.2688 1.2975
8.78 1.6373 1.2817 1.3079
8.80 1.6707 1.2955 1.3185
8.82 1.6922 1.3097 1.3287
8.84 1.7002 1.3234 1.3377
8.86 1.6950 1.3355 1.3444
8.88 1.6793 1.3448 1.3477
8.90 1.6566 1.3504 1.3468
8.92 1.6308 1.3520 1.3417
8.94 1.6055 1.3497 1.3325
8.96 1.5832 1.3443 1.3206
8.98 1.5657 1.3369 1.3072
9.00 1.5537 1.3287 1.2942
9.02 1.5467 1.3210 1.2829
9.04 1.5434 1.3150 1.2743
9.06 1.5415 1.3114 1.2685
9.08 1.5384 1.3104 1.2651
9.10 1.5312 1.3113 1.2631
9.12 1.5177 1.3135 1.2617
9.14 1.4966 1.3157 1.2601
9.16 1.4682 1.3168 1.2584
9.18 1.4344 1.3162 1.2570
9.20 1.3980 1.3136 1.2567
9.22 1.3622 1.3092 1.2585
9.24 1.3290 1.3036 1.2628
```

Each is summed from zero, a row standing for 0.01 eV on either side, and the table gives the photon energy by which the area reaches each value. Areas are used since the mesh leaves spikes in the curve itself.

| Area under ε₂ from zero (eV) | Reached at rest by (eV) | At 300 K, pattern 1 (eV) | At 300 K, pattern 2 (eV) | Shift (meV) |
| --- | --- | --- | --- | --- |
| 0.01 | 5.398 | 4.871 | 4.809 | −558 ± 31 |
| 0.03 | 5.514 | 5.034 | 4.968 | −513 ± 33 |
| 0.1 | 5.653 | 5.262 | 5.222 | −411 ± 20 |
| 0.3 | 5.797 | 5.570 | 5.546 | −239 ± 12 |
| 1 | 6.206 | 6.158 | 6.151 | −52 ± 4 |
| 3 | 8.780 | 8.571 | 8.539 | −225 ± 16 |

The area in each window, in eV, shows how the motion changes the absorption there.

| Window (eV) | At rest | At 300 K |
| --- | --- | --- |
| 4.0 to 4.5 | 0.0000 | 0.0003 ± 0.0001 |
| 4.5 to 5.0 | 0.0000 | 0.0296 ± 0.0058 |
| 5.0 to 5.5 | 0.0266 | 0.2224 ± 0.0049 |
| 5.5 to 6.0 | 0.6271 | 0.5387 ± 0.0095 |
| 6.0 to 6.5 | 0.8883 | 0.6624 ± 0.0004 |
| 6.5 to 7.0 | 0.4595 | 0.4549 ± 0.0108 |
| 7.0 to 7.5 | 0.2322 | 0.2667 ± 0.0094 |
| 7.5 to 8.0 | 0.1006 | 0.2686 ± 0.0007 |
| 8.0 to 8.5 | 0.2942 | 0.4903 ± 0.0194 |
| 8.5 to 9.0 | 0.7324 | 0.6384 ± 0.0038 |

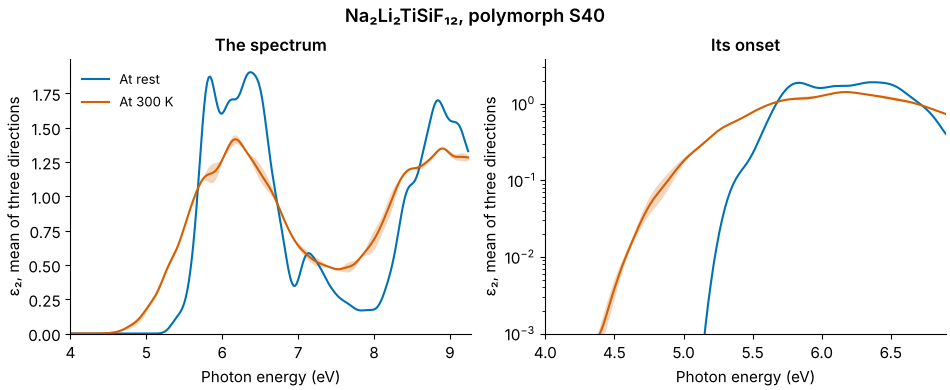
The imaginary part of the permittivity in a supercell of 144 atoms, at rest and displaced as at 300 K, on a linear and a logarithmic scale. The shading spans the two pairs of arrangements. Both curves have the same Gaussian smearing of 0.1 eV.

### Limits

The mesh's least gap at rest is 5.28 eV, against 5.28 eV at the wave vectors where the gap's shift is followed. A mesh this coarse can leave false peaks in either curve, and no finer one was tried.

The smallest areas can follow the smearing's tail and each arrangement's outermost levels, whose least gaps on the mesh are 4.50, 4.24, 4.37 and 4.27 eV. Those depend on the supercell's size, so these shifts aren't the gap's.

Electrons and holes don't interact, the gap is that of r²SCAN+rVV10, and spin–orbit coupling, thermal expansion and polar waves longer than the supercell are left out.

The bars are half the difference between two pairs of arrangements, and at least one in the last digit. They cover sampling alone, and two pairs can agree by chance.

The displacements are those of PET-MAD's harmonic phonons, and DFT's restoring work on them is 1.12 times the harmonic one.

### Wall time and hardware

VASP, r²SCAN+rVV10, self-consistent density and optical spectrum of a supercell of 144 atoms: a median of 72 min of wall time each (50 to 81 over 5 runs, to the nearest minute), on 60 virtual x86-64 CPUs of shared hosts, with one rank on each or on every other one
